# Ideal strength: BaTi12Zn4, polymorph F1

BaTi12Zn4 is treated as an alloy, with no charges.

## Ideal strength of BaTi12Zn4, polymorph F1

The ideal strength is the highest stress that a perfect crystal bears before it gives way. A real one fails at its flaws far sooner, but the ideal strength sets the limit, and shows which bonds go first and whether shear or tension is the easier way to fail.

The values are for this polymorph's structure F1-64.

The settings and the unstrained structure are those of the elastic constants: VASP with plane waves up to 600 eV and r²SCAN+rVV10, in a cell of 34 atoms with a 10×10×1 k-mesh. In this calculation the cell at rest has no gap, so every cell's levels are filled by linear tetrahedra, whether or not its distortion opens one. There is no spin polarisation or spin–orbit coupling. A load is applied in steps, each to the last one's relaxed cell. One strain is imposed, and the other five and the atoms relax until those stresses match the unstrained cell's, to forces under 10 meV/Å, or 20 after eight points. A relaxation starts from a guess in the open learned potential PET-OMat, where that stays near the start. That guess could break a bond too soon, so where the stress falls by over 3% straight after its highest, the step is done again without it. A load ends once its stress has fallen by about 2% from its highest, or after twelve steps or 1,200 core-hours, or at a step that doesn't settle. So only the first peak is found, which may be a slip or a change of structure rather than a fracture. The first pull is across the most widely spaced planes. The shear slides the most widely spaced planes along their shortest repeat, in one sense only. The cell keeps whatever symmetry the load leaves it, so a weaker way of failing that breaks that symmetry, or needs a larger cell, would be missed. The numbers of k-points and of points in the Fourier grids stay as they were, so along a stretch the k-mesh gets finer and the grids coarser.

For each point the listings have VASP's last cycle, its energy in eV and its stress, and then the largest force. The stress is in kbar, in the order xx, yy, zz, xy, yz, zx, and is positive in compression. In the tables it is multiplied by −0.1 and resolved on the load. It is the true stress, and the strain is the engineering one. Normal stresses first have the finite basis's offset taken off, which is 1.107 GPa, with tension positive, times the unstrained volume over the cell's own. The unstrained cell keeps a stress of -0.006 -0.008 -0.020 0.000 0.000 0.000 GPa, with tension positive and in the order xx, yy, zz, yz, xz, xy. Indices are the conventional cell's, and Cartesian directions refer to the frame that has x along a, y along b and z along c. The unstrained cell's last point was:

```
DAV:   7    -0.482215403241E+03    0.98682E-06   -0.63287E-06 21570   0.217E-02
   1 F= -.48221540E+03 E0= -.48221540E+03  d E =0.000000E+00
  in kB     -11.01550   -10.99433   -10.86981     0.00000     0.00000     0.00000
```

### The pull along [0 0 1]

In Cartesian axes the pull is along (0.00, 0.00, 1.00). Each step adds a strain of 4% to the last cell.

Step 1:

```
point 1
DAV:  38    -0.481814395308E+03   -0.13266E-05   -0.14185E-05 20775   0.584E-03
   1 F= -.48181440E+03 E0= -.48181440E+03  d E =0.000000E+00
  in kB     -40.72930   -40.85504   -60.10398     0.00000    -0.00000    -0.00000
  largest force 269.3 meV/Å
point 2
DAV:  19    -0.482039912988E+03   -0.74007E-06   -0.15151E-05 23790   0.184E-02
   1 F= -.48203991E+03 E0= -.48203991E+03  d E =0.000000E+00
  in kB     -17.47809   -17.44423   -38.23933     0.00000     0.01231    -0.00000
  largest force 68.2 meV/Å
point 3
DAV:  20    -0.482075075399E+03   -0.15124E-05   -0.10232E-05 23355   0.163E-02
   1 F= -.48207508E+03 E0= -.48207508E+03  d E =0.000000E+00
  in kB     -10.49145   -10.59954   -27.72649     0.00000    -0.00000     0.01262
  largest force 34.5 meV/Å
point 4
DAV:  15    -0.482076893232E+03   -0.51425E-06   -0.11250E-05 24945   0.264E-02
   1 F= -.48207689E+03 E0= -.48207689E+03  d E =0.000000E+00
  in kB     -10.39689   -10.34398   -27.90595    -0.00000    -0.02270    -0.00000
  largest force 15.6 meV/Å
point 5
DAV:  15    -0.482078029116E+03   -0.14371E-05   -0.96905E-06 26325   0.252E-02
   1 F= -.48207803E+03 E0= -.48207803E+03  d E =0.000000E+00
  in kB     -10.87219   -10.82755   -27.83193    -0.00000    -0.02577    -0.00000
  largest force 8.1 meV/Å
point 6
DAV:  21    -0.482067225274E+03   -0.48522E-06   -0.80378E-06 22545   0.126E-02
   1 F= -.48206723E+03 E0= -.48206723E+03  d E =0.000000E+00
  in kB     -13.36302   -13.24866   -26.03549    -0.00000    -0.01975    -0.00000
  largest force 53.9 meV/Å
point 7
DAV:  20    -0.482079076518E+03   -0.52351E-06   -0.11475E-05 23310   0.174E-02
   1 F= -.48207908E+03 E0= -.48207908E+03  d E =0.000000E+00
  in kB     -11.24450   -11.21810   -27.10938    -0.00000    -0.02617    -0.00000
  largest force 14.4 meV/Å
point 8
DAV:  19    -0.482076625434E+03   -0.10056E-05   -0.37510E-06 20880   0.130E-02
   1 F= -.48207663E+03 E0= -.48207663E+03  d E =0.000000E+00
  in kB     -11.54773   -11.63364   -25.94201    -0.00000    -0.02074    -0.00000
  largest force 23.3 meV/Å
point 9
DAV:  17    -0.482079284891E+03   -0.12081E-05   -0.10700E-05 23235   0.193E-02
   1 F= -.48207928E+03 E0= -.48207928E+03  d E =0.000000E+00
  in kB     -11.28466   -11.25828   -26.74443    -0.00000    -0.02734    -0.00000
  largest force 11.4 meV/Å
```

The last point's cell, positions and forces are:

```
  volume of cell :      648.75
      direct lattice vectors                 reciprocal lattice vectors
    -4.016758267  0.000000000  0.000000002    -0.248956978  0.000000000 -0.012432389
    -0.000000000  4.015959151  0.000000000    -0.000000000  0.249006517 -0.012432389
     2.008379108 -2.007979576-40.217532001    -0.000000000  0.000000000 -0.024864778

 POSITION                                       TOTAL-FORCE (eV/Angst)
 -----------------------------------------------------------------------------------
     -2.00838      2.00798      0.00000        -0.000000     -0.000000     -0.000000
     -2.00838      0.00000     -6.07183        -0.000000      0.000103     -0.000666
     -2.00838     -0.00000    -14.08576        -0.000000      0.000615     -0.001570
     -0.00000      0.00000    -28.13814         0.000000      0.000306      0.001805
     -0.00000      2.00798    -30.26392         0.000000      0.000104      0.002240
     -0.00000      2.00798    -34.14571         0.000000     -0.000103      0.000666
     -0.00000      0.00000    -36.17819        -0.000000      0.000111     -0.005100
     -2.00838     -0.00000     -9.95361        -0.000000     -0.000104     -0.002240
     -2.00838      2.00798     -4.03934         0.000000     -0.000111      0.005100
     -2.00838      2.00798    -12.07939        -0.000000     -0.000306     -0.001805
     -0.00000      2.00798    -26.13177         0.000000     -0.000615      0.001570
     -2.00838     -0.00000    -38.27635         0.000000     -0.001526      0.001694
      0.00000      0.00000      0.00000        -0.000000     -0.000000     -0.000000
     -0.00000      2.00798     -6.06117        -0.000000      0.000078     -0.000864
     -0.00000      2.00798    -14.09120        -0.000000      0.001327     -0.002492
     -2.00838      2.00798    -28.17490         0.000000      0.000071      0.007943
     -2.00838     -0.00000    -30.25943         0.000000      0.000503      0.003140
     -2.00838     -0.00000    -34.15636         0.000000     -0.000078      0.000864
     -2.00838      2.00798    -36.17816        -0.000000     -0.000721     -0.003591
     -0.00000      2.00798     -1.94118        -0.000000      0.001526     -0.001694
     -0.00000      2.00798     -9.95811        -0.000000     -0.000503     -0.003140
     -0.00000     -0.00000     -4.03937         0.000000      0.000721      0.003591
     -0.00000     -0.00000    -12.04263        -0.000000     -0.000071     -0.007943
     -2.00838      0.00000    -26.12633         0.000000     -0.001327      0.002492
     -0.00000     -0.00000    -32.19248        -0.000000     -0.000503     -0.011351
     -0.00000      2.00798    -38.21158         0.000000     -0.000293      0.000638
     -2.00838      2.00798     -8.02506         0.000000      0.000503      0.011351
     -2.00838     -0.00000     -2.00595        -0.000000      0.000293     -0.000638
     -2.00838      2.00798    -32.19692        -0.000000     -0.000701     -0.004230
     -0.00000     -0.00000     -8.02061         0.000000      0.000701      0.004230
     -0.00000     -0.00000    -15.99027         0.000000      0.001458      0.003041
     -2.00838      2.00798    -24.22727        -0.000000     -0.001458     -0.003041
     -2.00838      2.00798    -17.85580        -0.000000     -0.001434     -0.006544
     -0.00000      0.00000    -22.36173         0.000000      0.001434      0.006544
 -----------------------------------------------------------------------------------
    total drift:                               -0.000000      0.000000     -0.000000
```

Step 2:

```
point 1
DAV:  38    -0.481410765024E+03   -0.12986E-05   -0.12974E-05 20820   0.651E-03
   1 F= -.48141077E+03 E0= -.48141077E+03  d E =0.000000E+00
  in kB     -38.47579   -38.66207   -76.13975     0.00000     0.02427    -0.00000
  largest force 318.1 meV/Å
point 2
DAV:  19    -0.481633555682E+03    0.76579E-07   -0.11634E-05 23370   0.182E-02
   1 F= -.48163356E+03 E0= -.48163356E+03  d E =0.000000E+00
  in kB     -14.21843   -13.97563   -54.77747    -0.00000    -0.03763    -0.00000
  largest force 60.4 meV/Å
point 3
DAV:  20    -0.481692977078E+03   -0.16941E-05   -0.10494E-05 22590   0.154E-02
   1 F= -.48169298E+03 E0= -.48169298E+03  d E =0.000000E+00
  in kB     -10.24676   -10.52316   -46.07970     0.00000     0.00000     0.01135
  largest force 60.7 meV/Å
point 4
DAV:  20    -0.481727561612E+03   -0.53929E-06   -0.65523E-06 22020   0.132E-02
   1 F= -.48172756E+03 E0= -.48172756E+03  d E =0.000000E+00
  in kB      -9.93506    -9.54141   -40.44995     0.00000     0.00512    -0.00000
  largest force 51.9 meV/Å
point 5
DAV:  21    -0.481749074333E+03   -0.49194E-06   -0.49562E-06 21780   0.113E-02
   1 F= -.48174907E+03 E0= -.48174907E+03  d E =0.000000E+00
  in kB     -10.17254   -10.67107   -36.17006     0.00000     0.00000    -0.00669
  largest force 27.7 meV/Å
point 6
DAV:  21    -0.481762028434E+03   -0.61146E-06   -0.43338E-06 21555   0.120E-02
   1 F= -.48176203E+03 E0= -.48176203E+03  d E =0.000000E+00
  in kB     -10.47900   -10.15552   -31.32383    -0.00000    -0.00369    -0.00000
  largest force 17.7 meV/Å
point 7
DAV:  18    -0.481764255180E+03   -0.12926E-05   -0.64253E-06 22995   0.188E-02
   1 F= -.48176426E+03 E0= -.48176426E+03  d E =0.000000E+00
  in kB     -10.04644   -10.37324   -30.04690     0.00000     0.00000     0.01130
  largest force 15.6 meV/Å
point 8
DAV:  22    -0.481765504750E+03   -0.12587E-05   -0.28736E-06 20625   0.998E-03
   1 F= -.48176550E+03 E0= -.48176550E+03  d E =0.000000E+00
  in kB      -9.82391   -10.90635   -25.12860    -0.00000     0.00000    -0.00000
  largest force 74.6 meV/Å
point 9
DAV:  18    -0.481768080603E+03    0.15109E-05   -0.57256E-06 21780   0.166E-02
   1 F= -.48176808E+03 E0= -.48176808E+03  d E =0.000000E+00
  in kB     -10.38061   -10.76258   -27.26530     0.00000     0.00000     0.01805
  largest force 27.0 meV/Å
point 10
DAV:  40    -0.481768075597E+03   -0.11707E-05   -0.12459E-05 21180   0.523E-03
   1 F= -.48176808E+03 E0= -.48176808E+03  d E =0.000000E+00
  in kB     -10.36603   -10.76451   -27.24800    -0.00000     0.00000     0.01700
  largest force 27.9 meV/Å
point 11
DAV:  14    -0.481768570124E+03    0.13010E-05   -0.22041E-06 20040   0.123E-02
   1 F= -.48176857E+03 E0= -.48176857E+03  d E =0.000000E+00
  in kB     -10.52421   -10.24479   -27.18361     0.00000    -0.01218     0.00000
  largest force 8.3 meV/Å
```

The last point's cell, positions and forces are:

```
  volume of cell :      673.26
      direct lattice vectors                 reciprocal lattice vectors
    -4.013291635 -0.000000000  0.000000000    -0.249172024  0.000000000 -0.011954220
    -0.000000000  4.010794266  0.000000002    -0.000000000  0.249327174 -0.011954220
     2.006645818 -2.005397108-41.826233301    -0.000000000  0.000000000 -0.023908440

 POSITION                                       TOTAL-FORCE (eV/Angst)
 -----------------------------------------------------------------------------------
     -2.00665      2.00540      0.00000         0.000000     -0.000000      0.000000
     -2.00665      0.00000     -6.08469         0.000000     -0.000544     -0.003527
     -2.00665      0.00000    -14.11711         0.000000      0.000223      0.000198
      0.00000      0.00000    -29.71764         0.000000      0.000483      0.002034
     -0.00000      2.00540    -31.84605        -0.000000     -0.000200      0.005821
     -0.00000      2.00540    -35.74155         0.000000      0.000544      0.003527
      0.00000      0.00000    -37.77963        -0.000000      0.000268      0.001624
     -2.00665      0.00000     -9.98019        -0.000000      0.000200     -0.005821
     -2.00665      2.00540     -4.04661         0.000000     -0.000268     -0.001624
     -2.00665      2.00540    -12.10859        -0.000000     -0.000483     -0.002034
     -0.00000      2.00540    -27.70912         0.000000     -0.000223     -0.000198
     -2.00665      0.00000    -39.88057        -0.000000     -0.001042     -0.008209
      0.00000      0.00000      0.00000         0.000000     -0.000000      0.000000
     -0.00000      2.00540     -6.07604         0.000000     -0.000100      0.007688
      0.00000      2.00540    -14.12480         0.000000      0.000263     -0.000178
     -2.00665      2.00540    -29.75233         0.000000     -0.000190      0.000937
     -2.00665      0.00000    -31.84241        -0.000000     -0.000362      0.002138
     -2.00665      0.00000    -35.75019        -0.000000      0.000100     -0.007688
     -2.00665      2.00540    -37.77896        -0.000000     -0.000264      0.002165
     -0.00000      2.00540     -1.94566         0.000000      0.001042      0.008209
     -0.00000      2.00540     -9.98383         0.000000      0.000362     -0.002138
     -0.00000      0.00000     -4.04727        -0.000000      0.000264     -0.002165
      0.00000      0.00000    -12.07390        -0.000000      0.000190     -0.000937
     -2.00665      0.00000    -27.70144         0.000000     -0.000263      0.000178
      0.00000      0.00000    -33.78122        -0.000000     -0.002346      0.001139
     -0.00000      2.00540    -39.81651         0.000000     -0.000565      0.000983
     -2.00665      2.00540     -8.04502         0.000000      0.002346     -0.001139
     -2.00665      0.00000     -2.00972        -0.000000      0.000565     -0.000983
     -2.00665      2.00540    -33.78427         0.000000     -0.001980      0.000481
      0.00000      0.00000     -8.04196        -0.000000      0.001980     -0.000481
     -0.00000      0.00000    -16.03605         0.000000     -0.003326     -0.001737
     -2.00665      2.00540    -25.79018         0.000000      0.003326      0.001737
     -2.00665      2.00540    -17.84976        -0.000000     -0.000077      0.002338
     -0.00000      0.00000    -23.97647         0.000000      0.000077     -0.002338
 -----------------------------------------------------------------------------------
    total drift:                               -0.000008      0.000008      0.007178
```

The table follows the longest of each kind of bond that the unstrained crystal has, which are the contacts within 1.2 times an atom's nearest distance and under 1 Å longer than the sum of the covalent radii. Together, the steps are:

| strain (%) | stress (GPa) | energy (meV/atom) | volume (Å³/atom) | space group | longest Ba–Zn (Å) | longest Ti–Ti (Å) | longest Ti–Zn (Å) | longest Zn–Zn (Å) |
| --- | --- | --- | --- | --- | --- | --- | --- | --- |
| 0.00 | -0.020 | 0.00 | 18.768 | Immm | 3.379 | 2.899 | 2.873 | 2.872 |
| 4.00 | 1.585 | 4.00 | 19.081 | Immm | 3.398 | 2.924 | 2.858 | 2.840 |
| 8.16 | 1.669 | 13.14 | 19.802 | Immm | 3.367 | 2.924 | 2.860 | 2.837 |

In the relaxed steps the other five stresses stay within 0.045 GPa of the unstrained cell's. The first step's rise in stress over its strain is 40.1 GPa, where the elastic tensor, calculated separately, gives 36.6 for a very small one. The work of a step is the mean of stress times volume at its two ends, times its logarithmic strain, summed over the components. Up to step 2 that comes to 11.4 meV per atom, against a rise in energy of 13.1.

The stress was at its highest in the last relaxed step, and the next step did not finish, so that stress, 1.67 GPa at a strain of 8.2%, is only a lower bound on this path's strength.

### The shear on (0 0 1) along [0 1 0]

In Cartesian axes the plane's normal is (0.00, 0.00, 1.00), and the side that it faces slides along (0.00, 1.00, 0.00). Each step adds a strain of 5.3% to the last cell.

Step 1:

```
point 1
DAV:  37    -0.481807245737E+03   -0.14870E-05   -0.15124E-05 21000   0.615E-03
   1 F= -.48180725E+03 E0= -.48180725E+03  d E =0.000000E+00
  in kB     -11.77335   -11.64825    -7.50668    -0.00000   -38.55056     0.00000
  largest force 222.1 meV/Å
point 2
DAV:  21    -0.481922995386E+03   -0.11556E-05   -0.11066E-05 22425   0.140E-02
   1 F= -.48192300E+03 E0= -.48192300E+03  d E =0.000000E+00
  in kB     -11.46760   -10.60187   -10.77766    -0.00000   -31.06300     0.00000
  largest force 100.9 meV/Å
point 3
DAV:  21    -0.481998900548E+03   -0.96902E-06   -0.70174E-06 22125   0.142E-02
   1 F= -.48199890E+03 E0= -.48199890E+03  d E =0.000000E+00
  in kB     -11.40329   -11.32444   -10.71484    -0.00000   -25.31674     0.00000
  largest force 68.9 meV/Å
point 4
DAV:  21    -0.482069609009E+03   -0.14146E-05   -0.13531E-05 22680   0.155E-02
   1 F= -.48206961E+03 E0= -.48206961E+03  d E =0.000000E+00
  in kB     -10.84197   -10.82661   -11.93842    -0.00000   -19.21108    -0.00000
  largest force 66.9 meV/Å
point 5
DAV:  39    -0.482069608134E+03   -0.14799E-05   -0.14845E-05 21450   0.602E-03
   1 F= -.48206961E+03 E0= -.48206961E+03  d E =0.000000E+00
  in kB     -10.84692   -10.78221   -11.94725     0.00000   -19.21436     0.00000
  largest force 69.2 meV/Å
point 6
DAV:  22    -0.482127892444E+03   -0.15081E-05   -0.14171E-05 22575   0.133E-02
   1 F= -.48212789E+03 E0= -.48212789E+03  d E =0.000000E+00
  in kB     -11.01611   -10.76224    -9.90503     0.00000   -14.09628     0.00000
  largest force 58.8 meV/Å
point 7
DAV:  21    -0.482159389578E+03   -0.15670E-05   -0.11902E-05 22260   0.149E-02
   1 F= -.48215939E+03 E0= -.48215939E+03  d E =0.000000E+00
  in kB     -10.99192   -10.45960   -10.60605     0.00000    -8.83499     0.00000
  largest force 40.8 meV/Å
point 8
DAV:  21    -0.482176260640E+03   -0.12506E-05   -0.12975E-05 22335   0.135E-02
   1 F= -.48217626E+03 E0= -.48217626E+03  d E =0.000000E+00
  in kB     -11.10560   -11.43077   -10.95218     0.00000    -3.07271     0.00000
  largest force 18.8 meV/Å
point 9
DAV:  20    -0.482179262466E+03   -0.15080E-05   -0.96703E-06 22305   0.141E-02
   1 F= -.48217926E+03 E0= -.48217926E+03  d E =0.000000E+00
  in kB     -11.11586   -10.63771   -10.54753     0.00000     0.12929     0.00000
  largest force 14.7 meV/Å
point 10
DAV:  18    -0.482178837810E+03   -0.11538E-05   -0.75469E-06 22245   0.184E-02
   1 F= -.48217884E+03 E0= -.48217884E+03  d E =0.000000E+00
  in kB     -10.88901   -11.10492   -11.12101     0.00000     1.37120     0.00000
  largest force 6.3 meV/Å
```

The last point's cell, positions and forces are:

```
  volume of cell :      638.32
      direct lattice vectors                 reciprocal lattice vectors
    -4.065386702  0.000000000  0.000000000    -0.245979060  0.000000000 -0.012924223
     0.000000000  4.058527984  0.000000000     0.000000000  0.246394753 -0.026047848
     2.032693351 -4.089836593-38.687045771     0.000000000  0.000000000 -0.025848446

 POSITION                                       TOTAL-FORCE (eV/Angst)
 -----------------------------------------------------------------------------------
     -2.03269      2.02926      0.00000         0.000000      0.000000     -0.000000
     -2.03269      0.02102     -5.93476        -0.000000     -0.003016     -0.001163
     -2.03269      0.02966    -13.75367         0.000000     -0.001811      0.000862
     -0.00000     -2.08848    -26.92193        -0.000000      0.001128      0.003068
      0.00000     -0.05710    -28.98781         0.000000      0.002265     -0.000170
     -0.00000     -0.05233    -32.75228         0.000000      0.003016      0.001163
     -0.00000     -2.07676    -34.73277        -0.000000      0.002416      0.000225
     -2.03269      0.02579     -9.69924         0.000000     -0.002265      0.000170
     -2.03269      2.04545     -3.95427         0.000000     -0.002416     -0.000225
     -2.03269      2.05717    -11.76511         0.000000     -0.001128     -0.003068
     -0.00000     -0.06097    -24.93337        -0.000000      0.001811     -0.000862
     -2.03269     -2.07019    -36.79174        -0.000000      0.004557      0.000741
      0.00000      0.00000      0.00000         0.000000      0.000000     -0.000000
     -0.00000      2.05037     -5.91380         0.000000     -0.005765     -0.002605
      0.00000      2.05895    -13.75686        -0.000000     -0.000665      0.001536
     -2.03269     -0.05940    -26.93889         0.000000      0.002591      0.001007
     -2.03269     -2.08640    -28.98565         0.000000      0.001920     -0.001603
     -2.03269     -2.08168    -32.77324        -0.000000      0.005765      0.002605
     -2.03269     -0.04870    -34.73001        -0.000000      0.002780     -0.002884
     -0.00000      2.03888     -1.89531        -0.000000     -0.004557     -0.000741
      0.00000      2.05509     -9.70139        -0.000000     -0.001920      0.001603
      0.00000      0.01739     -3.95703         0.000000     -0.002780      0.002884
     -0.00000      0.02810    -11.74816        -0.000000     -0.002591     -0.001007
     -2.03269     -2.09026    -24.93019         0.000000      0.000665     -0.001536
      0.00000     -2.08427    -30.86726        -0.000000      0.004458      0.000498
     -0.00000     -0.04016    -36.71836         0.000000      0.001850      0.000434
     -2.03269      2.05296     -7.81978         0.000000     -0.004458     -0.000498
     -2.03269      0.00885     -1.96868        -0.000000     -0.001850     -0.000434
     -2.03269     -0.05523    -30.86838         0.000000      0.003490     -0.000941
      0.00000      0.02392     -7.81866        -0.000000     -0.003490      0.000941
      0.00000      0.03117    -15.57144        -0.000000      0.001990     -0.000336
     -2.03269     -0.06248    -23.11561         0.000000     -0.001990      0.000336
     -2.03269      2.06525    -17.34360         0.000000     -0.002049      0.002602
     -0.00000     -2.09656    -21.34345         0.000000      0.002049     -0.002602
 -----------------------------------------------------------------------------------
    total drift:                               -0.000000     -0.000000      0.000000
```

Step 2:

```
point 1
DAV:  37    -0.481801350235E+03   -0.15079E-05   -0.15099E-05 20700   0.522E-03
   1 F= -.48180135E+03 E0= -.48180135E+03  d E =0.000000E+00
  in kB     -11.55005   -11.63684    -8.02622     0.00000   -37.15695    -0.00000
  largest force 229.9 meV/Å
point 2
DAV:  20    -0.481912297564E+03   -0.16292E-05   -0.12097E-05 22635   0.144E-02
   1 F= -.48191230E+03 E0= -.48191230E+03  d E =0.000000E+00
  in kB     -11.33840   -10.79825    -9.95027     0.00000   -30.53664    -0.00000
  largest force 109.7 meV/Å
point 3
DAV:  20    -0.481995429027E+03   -0.12201E-05   -0.10354E-05 22455   0.145E-02
   1 F= -.48199543E+03 E0= -.48199543E+03  d E =0.000000E+00
  in kB     -11.23288   -10.73786   -10.53026     0.00000   -24.57892    -0.00000
  largest force 81.8 meV/Å
point 4
DAV:  20    -0.482051826928E+03   -0.14729E-05   -0.94490E-06 22335   0.148E-02
   1 F= -.48205183E+03 E0= -.48205183E+03  d E =0.000000E+00
  in kB     -10.77464   -10.94629   -11.09670     0.00000   -19.91098     0.00000
  largest force 79.6 meV/Å
point 5
DAV:  21    -0.482124628298E+03   -0.14861E-05   -0.14424E-05 22515   0.166E-02
   1 F= -.48212463E+03 E0= -.48212463E+03  d E =0.000000E+00
  in kB     -10.95915   -11.02354   -11.68444     0.00000   -13.75091     0.00000
  largest force 54.3 meV/Å
point 6
DAV:  22    -0.482175638755E+03   -0.81243E-06   -0.87954E-06 22170   0.108E-02
   1 F= -.48217564E+03 E0= -.48217564E+03  d E =0.000000E+00
  in kB     -11.11282   -10.73587   -10.76740     0.00000    -8.81518    -0.00000
  largest force 40.0 meV/Å
point 7
DAV:  22    -0.482208769805E+03   -0.10176E-05   -0.16039E-05 22770   0.181E-02
   1 F= -.48220877E+03 E0= -.48220877E+03  d E =0.000000E+00
  in kB     -10.62213   -11.16060   -11.54941     0.00000    -3.36392     0.00000
  largest force 14.0 meV/Å
point 8
DAV:  20    -0.482213680161E+03   -0.12666E-05   -0.93059E-06 22200   0.164E-02
   1 F= -.48221368E+03 E0= -.48221368E+03  d E =0.000000E+00
  in kB     -11.43229   -10.96187   -10.26739     0.00000    -1.22343    -0.00000
  largest force 15.1 meV/Å
point 9
DAV:  23    -0.482199614967E+03   -0.11877E-05   -0.14308E-05 22545   0.150E-02
   1 F= -.48219961E+03 E0= -.48219961E+03  d E =0.000000E+00
  in kB     -11.41971   -10.83484    -9.81097    -0.00000     4.42561    -0.00000
  largest force 33.7 meV/Å
point 10
DAV:  22    -0.482214512697E+03   -0.72269E-06   -0.97555E-06 22305   0.125E-02
   1 F= -.48221451E+03 E0= -.48221451E+03  d E =0.000000E+00
  in kB     -11.08644   -10.95602   -10.81872    -0.00000     0.44487    -0.00000
  largest force 5.3 meV/Å
```

The last point's cell, positions and forces are:

```
  volume of cell :      638.03
      direct lattice vectors                 reciprocal lattice vectors
    -4.063108972  0.000000000 -0.000000003    -0.246116953 -0.000000000 -0.012933036
     0.000000000  4.061778835 -0.000000000     0.000000000  0.246197551 -0.039215623
     2.031554511 -6.158074301-38.660684396     0.000000000 -0.000000000 -0.025866071

 POSITION                                       TOTAL-FORCE (eV/Angst)
 -----------------------------------------------------------------------------------
     -2.03155      2.03089     -0.00000        -0.000000      0.000000      0.000000
     -2.03155      0.01474     -5.93065        -0.000000     -0.000608      0.003182
     -2.03155      0.01520    -13.74470         0.000000     -0.001318     -0.001351
      0.00000     -4.14352    -26.90095         0.000000      0.002179     -0.000600
      0.00000     -2.11272    -28.96862        -0.000000      0.002273      0.000065
      0.00000     -2.11104    -32.73004         0.000000      0.000608     -0.003182
      0.00000     -4.13931    -34.70870         0.000000      0.002582     -0.001989
     -2.03155      0.01643     -9.69207         0.000000     -0.002273     -0.000065
     -2.03155      2.04301     -3.95199        -0.000000     -0.002582      0.001989
     -2.03155      2.04723    -11.75974        -0.000000     -0.002179      0.000600
      0.00000     -2.11150    -24.91598        -0.000000      0.001318      0.001351
     -2.03155     -4.13446    -36.76667        -0.000000      0.001583      0.000460
      0.00000      0.00000     -0.00000        -0.000000      0.000000      0.000000
      0.00000      2.04560     -5.91042        -0.000000     -0.000687      0.000674
      0.00000     -2.01596    -13.74872         0.000000     -0.001147     -0.004680
     -2.03155     -2.11223    -26.91897         0.000000      0.000382     -0.001840
     -2.03155     -4.14356    -28.96583         0.000000      0.001746     -0.000220
     -2.03155     -4.14190    -32.75026         0.000000      0.000687     -0.000674
     -2.03155     -2.10928    -34.70696        -0.000000      0.004052      0.001420
      0.00000      2.03816     -1.89401         0.000000     -0.001583     -0.000460
      0.00000      2.04727     -9.69485        -0.000000     -0.001746      0.000220
      0.00000      0.01299     -3.95373         0.000000     -0.004052     -0.001420
      0.00000      0.01593    -11.74171        -0.000000     -0.000382      0.001840
     -2.03155     -0.08034    -24.91197        -0.000000      0.001147      0.004680
      0.00000     -4.14295    -30.84596        -0.000000      0.000517      0.000969
      0.00000     -2.10327    -36.69369        -0.000000      0.001563      0.001039
     -2.03155      2.04666     -7.81473         0.000000     -0.000517     -0.000969
     -2.03155      0.00697     -1.96699         0.000000     -0.001563     -0.001039
     -2.03155     -2.11227    -30.84739        -0.000000      0.000005      0.001519
      0.00000      0.01597     -7.81329         0.000000     -0.000005     -0.001519
      0.00000      0.01167    -15.57726        -0.000000      0.003958      0.003461
     -2.03155     -2.10797    -23.08342         0.000000     -0.003958     -0.003461
     -2.03155     -2.02057    -17.35510         0.000000      0.000962     -0.000764
      0.00000     -0.07573    -21.30558        -0.000000     -0.000962      0.000764
 -----------------------------------------------------------------------------------
    total drift:                               -0.000000      0.000000      0.000000
```

The table follows the longest of each kind of bond that the unstrained crystal has, which are the contacts within 1.2 times an atom's nearest distance and under 1 Å longer than the sum of the covalent radii. Together, the steps are:

| strain (%) | stress (GPa) | energy (meV/atom) | volume (Å³/atom) | space group | longest Ba–Zn (Å) | longest Ti–Ti (Å) | longest Ti–Zn (Å) | longest Zn–Zn (Å) |
| --- | --- | --- | --- | --- | --- | --- | --- | --- |
| 0.00 | 0.000 | 0.00 | 18.768 | Immm | 3.379 | 2.899 | 2.873 | 2.872 |
| 5.33 | -0.137 | 1.08 | 18.774 | C2/m | 3.378 | 2.898 | 2.874 | 2.872 |
| 10.67 | -0.044 | 0.03 | 18.766 | C2/m | 3.379 | 2.898 | 2.874 | 2.873 |

In the relaxed steps the other five stresses stay within 0.025 GPa of the unstrained cell's. The first step's rise in stress over its strain is -2.6 GPa, where the elastic tensor, calculated separately, gives 8.9 for a very small one. The work of a step is the mean of stress times volume at its two ends, times its logarithmic strain, summed over the components. Up to step 1 that comes to -0.4 meV per atom, against a rise in energy of 1.1.

The crystal gave way or kept moving within the first step, so these steps don't measure its strength along this load.

### All the loads

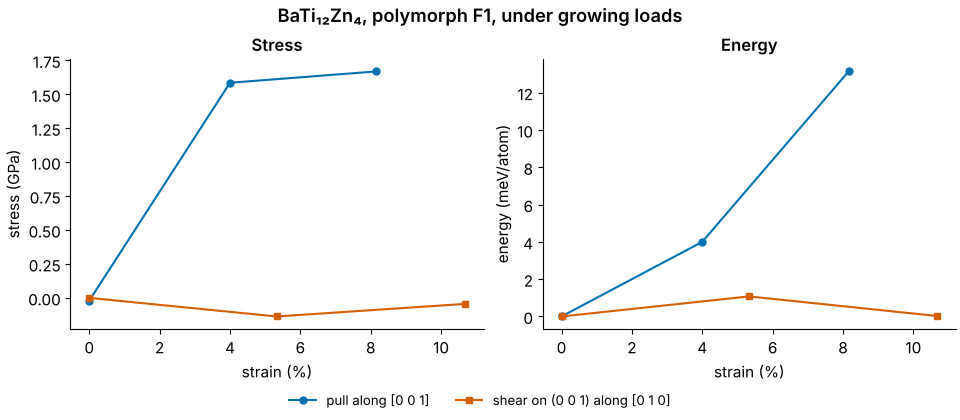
The stress (left) and the energy (right) of polymorph F1 along each load, with the other strains and the atoms relaxed at every step. A curve that ends without a peak gives only a lower bound on its strength.

These strengths are for a perfect crystal at 0 K, with its symmetry kept, and along these loads alone. The weakest direction may be another, and vibrations and flaws would lower them all. Their ranges come from the steps' size alone, and leave out the k-mesh and the functional's error.
